# Native point defects: Fr3Pd5, polymorph S53

Fr3Pd5 is treated as an alloy, with no charges.

## The set-up

The host is state S27, which belongs to polymorph S53. Its space group is P1, with 16 atoms in its smallest cell.

Each defect is put in a supercell of 64 atoms, whose edges are 14.13, 14.16 and 14.33 Å and whose angles are 118.7°, 71.0° and 84.8°. A defect lies 14.13 Å from its nearest image. The supercell's vectors are the rows (−2, −1, 0), (−2, 1, 0) and (0, −1, −1) in the small cell's. The cell is held at the perfect crystal's size and shape, as suits a dilute defect, and all the atoms move, with no symmetry imposed.

The energies are from VASP in r²SCAN+rVV10, with plane waves to 330 eV and lighter PAW datasets than the crystal's own relaxation had, as is usual for supercells. The supercell's k-mesh is 2×2×2, with a Gaussian smearing of 0.1 eV. The atoms are relaxed on it. A mesh with one more point along each axis then gives the energies that are used, and the difference measures their error. VASP's output for the small cell, with these settings, ended as follows.

```
       N       E                     dE             d eps       ncg     rms          rms(c)
...
DAV:   4    -0.598221528920E+03    0.32389E-01   -0.25080E-01  9224   0.266E+00    0.840E-01
DAV:   5    -0.598221507588E+03    0.21332E-04   -0.37990E-02 10468   0.105E+00    0.644E-01
DAV:   6    -0.598221934995E+03   -0.42741E-03   -0.16316E-02  9944   0.671E-01    0.363E-01
DAV:   7    -0.598221344365E+03    0.59063E-03   -0.12220E-02 10352   0.641E-01    0.216E-01
DAV:   8    -0.598220787066E+03    0.55730E-03   -0.35348E-03  9636   0.345E-01    0.759E-02
DAV:   9    -0.598220833987E+03   -0.46922E-04   -0.34329E-04  9452   0.776E-02    0.436E-02
DAV:  10    -0.598220836696E+03   -0.27086E-05   -0.13289E-04  8032   0.662E-02    0.231E-02
DAV:  11    -0.598220838587E+03   -0.18913E-05   -0.30562E-05  6040   0.322E-02
   1 F= -.59822084E+03 E0= -.59820009E+03  d E =-.414987E-01

  free  energy   TOTEN  =      -598.22083859 eV
  energy  without entropy=     -598.17933993  energy(sigma->0) =     -598.20008926
```

The perfect supercell's runs took 38 min of wall time on 16 CPU cores. VASP's last iterations for it, and its energy in eV, were these.

```
       N       E                     dE             d eps       ncg     rms          rms(c)
...
DAV:   4    -0.239298347033E+04    0.69862E-02   -0.19224E-01  6872   0.128E+00    0.129E+00
DAV:   5    -0.239296884149E+04    0.14629E-01   -0.79127E-02  6824   0.104E+00    0.622E-01
DAV:   6    -0.239297112490E+04   -0.22834E-02   -0.33033E-02  6952   0.578E-01    0.554E-01
DAV:   7    -0.239296827599E+04    0.28489E-02   -0.15982E-02  7240   0.457E-01    0.265E-01
DAV:   8    -0.239296820976E+04    0.66225E-04   -0.38238E-03  6520   0.203E-01    0.162E-01
DAV:   9    -0.239296813817E+04    0.71587E-04   -0.10319E-03  5536   0.113E-01
   1 F= -.23929681E+04 E0= -.23928855E+04  d E =-.165265E+00

  free  energy   TOTEN  =     -2392.96813817 eV
  energy  without entropy=    -2392.80287336  energy(sigma->0) =    -2392.88550576
```

With the second sampling of k, which measures the error of the first, it gave this.

```
   1 F= -.23927875E+04 E0= -.23926956E+04  d E =-.183825E+00
```

With these settings the largest force in the small cell was 0.023 eV/Å, so its atoms were relaxed again, which left 0.035 eV/Å on a 7×4×3 mesh. All the work on the small cell took 6 min of wall time on 16 CPU cores. The perfect supercell's energy is −2392.8855 eV, or −37.3888 eV per atom, against −598.2001/16 = −37.3875 from the small cell on that mesh. On the denser mesh the supercell's is −2392.6956 eV, which is the one that the defects are compared with. The runs have no spin.

A defect's formation energy is

E_f = E_defect − E_perfect − Σ n_i μ_i,

where n_i atoms of element i are added from a reservoir at the chemical potential μ_i. With no gap to speak of in these runs, the electrons screen any charge, so only neutral cells are needed.

## The chemical potentials

The potentials must add up to the crystal's energy, and mustn't be so high that another phase would grow instead. From the competing phases that the structure search had relaxed in its learned potential, those that bound this region were picked, with the pure elements, and calculated with the supercells' settings. Each takes the form that that potential puts lowest at 0 K, or a nearly equal one, so molecular elements are solids or lone molecules with no thermal energy. A phase whose cell had already been relaxed in DFT, for the crystal's stability, keeps that cell, and only its atoms move.

VASP's last line for each phase is this, with the cell that it's for.

```
Pd1             1 F= -.22695751E+02 E0= -.22690832E+02  d E =-.983715E-02
Fr1             1 F= -.61917681E+02 E0= -.61912787E+02  d E =-.978745E-02
```

A phase's energy is its E0 over its atoms, and its formation energy is that less the pure elements' in the same proportions. For the crystal that is −37.3875 − (0.6250 × (−22.6908) + 0.3750 × (−61.9128)) = 0.012 eV per atom.

| Phase | Space group | Energy (eV/atom) | Formation energy (eV/atom) | In the learned potential | Source | Wall time |
|---|---|---|---|---|---|---|
| Pd | Fm-3m | −22.6908 | 0.000 | 0.000 | DFT | 9 s on 16 CPU cores, with the cell held |
| Fr | Im-3m | −61.9128 | 0.000 | 0.000 | DFT | 2 min on 16 CPU cores, with the cell's relaxation |
| Fr₃Pd₅ | P1 | −37.3875 | 0.012 |  | DFT |  |

With these settings the crystal lies 12 meV per atom above a mixture of Pd and Fr, so no chemical potentials make it stable. A choice has to be made, and the one made here is to raise every other phase by those 12 meV per atom. The crystal then just touches that mixture, and the potentials can move only as far as the mixture's own can. This describes a metastable crystal that is kept from splitting, and a potential can exceed its pure element's by that much.

Writing Δμ for a potential less the pure element's, the crystal requires 0.6250 Δμ(Pd) + 0.3750 Δμ(Fr) = 0.012 eV. The region's corners are these, in eV.

| Δμ(Pd) | Δμ(Fr) | Phases that it touches |
|---|---|---|
| 0.01 | 0.01 | Pd, Fr |

So the neighbouring phases leave the potentials no room, and there is only one condition, fixed by those rival phases.

## Choosing each defect's site

The small cell has 16 distinct sites. Its vectors are (5.221, 0.009, 0.001), (−0.035, 9.538, −0.023) and (−1.500, −0.951, 11.397) Å.

| Site | Fractional coordinates | In the small cell | Nearest atom (Å) |
|---|---|---|---|
| Pd1 | 0.442 0.509 0.322 | 1 |  |
| Pd2 | 0.845 0.496 0.920 | 1 |  |
| Pd3 | 0.245 0.479 0.521 | 1 |  |
| Pd4 | 0.049 0.512 0.723 | 1 |  |
| Pd5 | 0.649 0.503 0.123 | 1 |  |
| Pd6 | 0.147 0.449 0.119 | 1 |  |
| Pd7 | 0.547 0.439 0.718 | 1 |  |
| Pd8 | 0.744 0.471 0.520 | 1 |  |
| Pd9 | 0.940 0.442 0.317 | 1 |  |
| Pd10 | 0.344 0.458 0.918 | 1 |  |
| Fr1 | 0.941 0.768 0.393 | 1 |  |
| Fr2 | 0.712 0.182 0.009 | 1 |  |
| Fr3 | 0.423 0.182 0.347 | 1 |  |
| Fr4 | 0.555 0.767 0.720 | 1 |  |
| Fr5 | 0.043 0.184 0.676 | 1 |  |
| Fr6 | 0.226 0.771 0.055 | 1 |  |

No interstitial was tried. Every vacancy and antisite was first relaxed, shaken and neutral, in the potential PET-MAD, with the far atoms held, and the lowest site of each kind went on to DFT. The table gives the energy that it returned for each, in eV, with a star where the relaxation hadn't ended. The perfect supercell's was −189.447.

| Defect | Sites | Chosen |
|---|---|---|
| Pd vacancy | Pd1 −184.219; Pd2 −184.114; Pd3 −184.017; Pd4 −184.285; Pd5 −184.178; Pd6 −184.165; Pd7 −184.266; Pd8 −184.018; Pd9 −184.248; Pd10 −184.107 | Pd4 |
| Pd-on-Fr antisite | Fr1 −190.994; Fr2 −190.938; Fr3 −190.806; Fr4 −191.003; Fr5 −190.974; Fr6 −190.947 | Fr4 |
| Fr vacancy | Fr1 −187.267; Fr2 −187.228*; Fr3 −187.238; Fr4 −187.270; Fr5 −187.231; Fr6 −187.323 | Fr6 |
| Fr-on-Pd antisite | Pd1 −185.048; Pd2 −184.832; Pd3 −184.578*; Pd4 −184.999; Pd5 −184.953; Pd6 −184.996; Pd7 −185.088; Pd8 −184.692; Pd9 −185.135; Pd10 −184.846 | Pd9 |

Together these 32 relaxations took 46 s of wall time on 60 CPU cores.

## The defects, one by one

Each energy's error bar adds these in quadrature, in this order: its change with the second sampling of k, and the energy that the optimiser still expected to gain, or that of the last three steps where a large force was left. The sum goes up to the next 0.01 eV, unless it's within 0.003 eV of the one below, and is never under 0.01 eV. In VASP's lines F is the free energy and E0 the energy without smearing, which is the one used, and the count of steps starts again whenever the program did.

### The Pd vacancy, on site Pd4

#### Charge 0

VASP printed this energy after each step of the relaxation, in eV, and then these last iterations.

```
   1 F= -.23693116E+04 E0= -.23692140E+04  d E =-.195105E+00
   1 F= -.23693590E+04 E0= -.23692627E+04  d E =-.236936E+04
   2 F= -.23693701E+04 E0= -.23692750E+04  d E =-.236937E+04
   3 F= -.23693741E+04 E0= -.23692793E+04  d E =-.236937E+04
   4 F= -.23693032E+04 E0= -.23692110E+04  d E =-.236930E+04
   5 F= -.23693824E+04 E0= -.23692883E+04  d E =-.236938E+04
   6 F= -.23693861E+04 E0= -.23692918E+04  d E =-.236939E+04
   7 F= -.23693901E+04 E0= -.23692955E+04  d E =-.236939E+04
   8 F= -.23693912E+04 E0= -.23692962E+04  d E =-.236939E+04
   9 F= -.23693924E+04 E0= -.23692977E+04  d E =-.236939E+04
  10 F= -.23693898E+04 E0= -.23692961E+04  d E =-.236939E+04
  11 F= -.23693938E+04 E0= -.23692998E+04  d E =-.236939E+04
  12 F= -.23693510E+04 E0= -.23692551E+04  d E =-.236935E+04
  13 F= -.23693948E+04 E0= -.23693005E+04  d E =-.236939E+04
   1 F= -.23693960E+04 E0= -.23693016E+04  d E =-.188735E+00

       N       E                     dE             d eps       ncg     rms          rms(c)
...
DAV:   5    -0.236940414740E+04   -0.44544E-03   -0.10199E-01  7048   0.107E+00    0.106E+00
DAV:   6    -0.236940067634E+04    0.34711E-02   -0.63007E-02  7032   0.932E-01    0.684E-01
DAV:   7    -0.236939610512E+04    0.45712E-02   -0.30508E-02  7032   0.619E-01    0.363E-01
DAV:   8    -0.236939628789E+04   -0.18277E-03   -0.61474E-03  7856   0.254E-01    0.270E-01
DAV:   9    -0.236939602174E+04    0.26616E-03   -0.16857E-03  5864   0.158E-01    0.145E-01
DAV:  10    -0.236939598145E+04    0.40287E-04   -0.80280E-04  5080   0.110E-01
   1 F= -.23693960E+04 E0= -.23693016E+04  d E =-.188735E+00

  free  energy   TOTEN  =     -2369.39598145 eV
  energy  without entropy=    -2369.20724605  energy(sigma->0) =    -2369.30161375
```

It started from PET-MAD's structure, slightly shaken. In 15 steps F fell by 0.08 eV, E0 ended at −2369.3016 eV, and the largest force ended at 0.022 eV/Å. The relaxation and the second sampling of k took 97 min of wall time on 16 CPU cores.

Its atoms are Pd 1 to 39 and Fr 40 to 63. These are the relaxed atoms nearest to the defect, and any others that moved far.

| Atom | From the defect (Å) | Offset x, y, z (Å) | Moved (Å) |
|---|---|---|---|
| Pd39 | 2.58 | 1.26 −0.69 2.14 | 0.13 |
| Pd22 | 2.58 | −1.33 −0.51 2.15 | 0.26 |
| Pd28 | 2.64 | −1.26 −0.32 −2.30 | 0.20 |
| Pd33 | 2.65 | 1.33 −0.20 −2.28 | 0.16 |
| Pd27 | 2.79 | −2.63 −0.91 −0.11 | 0.31 |
| Pd36 | 2.80 | 2.65 −0.87 −0.09 | 0.28 |
| Fr62 | 2.90 | 0.03 −2.88 −0.33 | 0.22 |
| Fr55 | 3.09 | −2.19 2.18 0.00 | 0.52 |
| Fr61 | 3.22 | 2.33 2.23 0.08 | 0.45 |
| Pd32 | 4.48 | 3.88 −0.40 2.21 | 0.14 |
| Pd23 | 4.53 | −3.88 −0.17 −2.33 | 0.13 |
| Pd16 | 4.58 | −0.06 −1.07 4.45 | 0.21 |
| Fr51 | 4.58 | 0.30 2.07 4.08 | 0.36 |
| Pd30 | 4.58 | −3.96 −0.72 2.18 | 0.13 |

E_defect − E_perfect = −2369.3016 − (−2392.8855) = 23.584 eV.

With the second sampling of k the same atoms gave this.

```
   1 F= -.23692454E+04 E0= -.23691622E+04  d E =-.166319E+00
```

There the difference is −2369.1622 − (−2392.6956) = 23.533 eV, which is the one used, as that mesh is denser. The error bar is √(0.051² + 0.004²), which is rounded to 0.05 eV.

Against the pure elements, E_f = 23.533 + (−22.691) = 0.84 ± 0.05 eV. It becomes 0.84 + (0.01) = 0.85 eV when fixed by the rival phases.

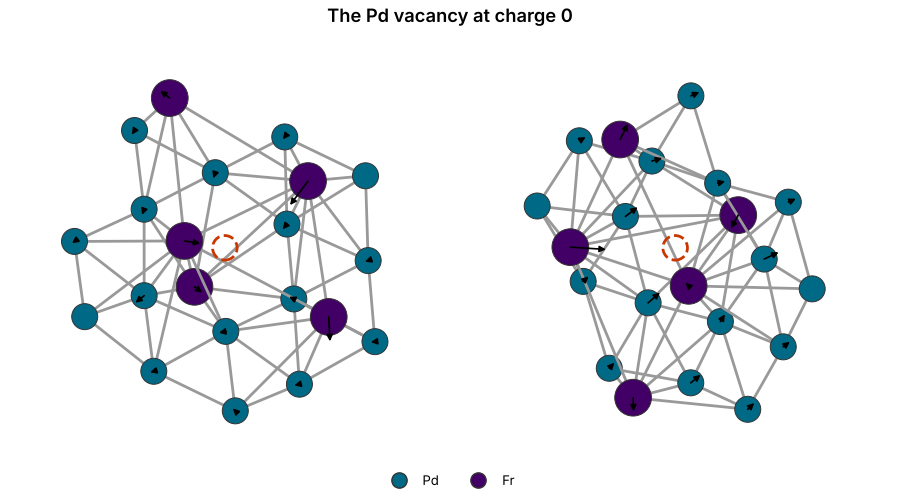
The relaxed atoms within 5.2 Å of the Pd vacancy at charge 0, in two views. The dashed ring is the site that was emptied. An arrow starts at an atom's new place and shows the move that brought it there, 2 times enlarged, where that is over 0.1 Å.

### The Pd-on-Fr antisite, on site Fr4

#### Charge 0

VASP printed this energy after each step of the relaxation, in eV, and then these last iterations.

```
   1 F= -.23515803E+04 E0= -.23514837E+04  d E =-.193319E+00
   1 F= -.23517177E+04 E0= -.23516247E+04  d E =-.235172E+04
   2 F= -.23517522E+04 E0= -.23516606E+04  d E =-.235175E+04
   3 F= -.23517760E+04 E0= -.23516856E+04  d E =-.235178E+04
   4 F= -.23517986E+04 E0= -.23517090E+04  d E =-.235180E+04
   5 F= -.23518168E+04 E0= -.23517266E+04  d E =-.235182E+04
   6 F= -.23518331E+04 E0= -.23517420E+04  d E =-.235183E+04
   7 F= -.23518393E+04 E0= -.23517482E+04  d E =-.235184E+04
   8 F= -.23518446E+04 E0= -.23517537E+04  d E =-.235184E+04
   9 F= -.23518352E+04 E0= -.23517450E+04  d E =-.235184E+04
  10 F= -.23518495E+04 E0= -.23517592E+04  d E =-.235185E+04
  11 F= -.23518517E+04 E0= -.23517614E+04  d E =-.235185E+04
  12 F= -.23518500E+04 E0= -.23517596E+04  d E =-.235185E+04
  13 F= -.23518530E+04 E0= -.23517626E+04  d E =-.235185E+04
   1 F= -.23518543E+04 E0= -.23517639E+04  d E =-.180766E+00

       N       E                     dE             d eps       ncg     rms          rms(c)
...
DAV:   6    -0.235186499278E+04    0.40693E-02   -0.14892E-01  7768   0.140E+00    0.102E+00
DAV:   7    -0.235185503267E+04    0.99601E-02   -0.45212E-02  7304   0.802E-01    0.498E-01
DAV:   8    -0.235185623927E+04   -0.12066E-02   -0.13631E-02  6976   0.404E-01    0.436E-01
DAV:   9    -0.235185472790E+04    0.15114E-02   -0.77437E-03  7040   0.335E-01    0.209E-01
DAV:  10    -0.235185438880E+04    0.33910E-03   -0.32292E-03  6912   0.197E-01    0.103E-01
DAV:  11    -0.235185429954E+04    0.89256E-04   -0.65211E-04  4528   0.890E-02
   1 F= -.23518543E+04 E0= -.23517639E+04  d E =-.180766E+00

  free  energy   TOTEN  =     -2351.85429954 eV
  energy  without entropy=    -2351.67353371  energy(sigma->0) =    -2351.76391663
```

It started from PET-MAD's structure, slightly shaken. In 15 steps F fell by 0.27 eV, E0 ended at −2351.7639 eV, and the largest force ended at 0.030 eV/Å. The relaxation and the second sampling of k took 200 min of wall time on 16 CPU cores.

Its atoms are Pd 1 to 41 and Fr 42 to 64. These are the relaxed atoms nearest to the defect, and any others that moved far.

| Atom | From the defect (Å) | Offset x, y, z (Å) | Moved (Å) |
|---|---|---|---|
| Pd41 (the defect's) | 0.00 | 0.00 0.00 0.00 | 1.41 |
| Pd37 | 2.61 | −0.04 −2.61 −0.07 | 0.89 |
| Pd4 | 2.74 | 2.55 −1.01 0.03 | 0.03 |
| Pd34 | 2.79 | −2.59 −1.03 0.05 | 0.08 |
| Pd33 | 2.82 | −1.28 −1.20 −2.21 | 0.08 |
| Pd32 | 2.90 | 1.16 −1.49 2.20 | 0.16 |
| Pd38 | 2.96 | 1.29 −1.45 −2.23 | 0.22 |
| Pd40 | 3.28 | −1.41 −1.97 2.22 | 0.26 |
| Fr53 | 3.54 | −1.62 1.17 2.92 | 1.11 |
| Fr60 | 3.69 | 1.79 1.68 −2.75 | 1.17 |
| Fr54 | 4.53 | −2.72 1.67 −3.20 | 0.51 |
| Pd31 | 4.59 | 0.01 −0.76 −4.52 | 0.09 |
| Pd3 | 4.65 | 3.90 −1.12 −2.26 | 0.04 |
| Fr59 | 4.69 | 2.93 1.11 3.49 | 0.36 |
| Fr57 | 5.54 | −5.35 1.38 0.38 | 0.37 |
| Fr42 | 8.25 | −4.05 0.83 7.14 | 0.59 |
| Fr47 | 8.32 | 4.05 2.01 −6.98 | 0.71 |

E_defect − E_perfect = −2351.7639 − (−2392.8855) = 41.122 eV.

With the second sampling of k the same atoms gave this.

```
   1 F= -.23516782E+04 E0= -.23515871E+04  d E =-.182149E+00
```

There the difference is −2351.5871 − (−2392.6956) = 41.109 eV, which is the one used, as that mesh is denser. The error bar is √(0.013² + 0.001²), which is rounded to 0.02 eV.

Against the pure elements, E_f = 41.109 − (−22.691) + (−61.913) = 1.89 ± 0.02 eV. It becomes 1.89 − (0.01) + (0.01) = 1.89 eV when fixed by the rival phases.

### The Fr vacancy, on site Fr6

#### Charge 0

VASP printed this energy after each step of the relaxation, in eV, and then these last iterations.

```
   1 F= -.23296057E+04 E0= -.23295131E+04  d E =-.185276E+00
   1 F= -.23296834E+04 E0= -.23295942E+04  d E =-.232968E+04
   2 F= -.23297159E+04 E0= -.23296286E+04  d E =-.232972E+04
   3 F= -.23297297E+04 E0= -.23296428E+04  d E =-.232973E+04
   4 F= -.23297438E+04 E0= -.23296570E+04  d E =-.232974E+04
   5 F= -.23297522E+04 E0= -.23296651E+04  d E =-.232975E+04
   6 F= -.23297609E+04 E0= -.23296733E+04  d E =-.232976E+04
   7 F= -.23297678E+04 E0= -.23296806E+04  d E =-.232977E+04
   8 F= -.23297707E+04 E0= -.23296846E+04  d E =-.232977E+04
   9 F= -.23297747E+04 E0= -.23296885E+04  d E =-.232977E+04
  10 F= -.23297780E+04 E0= -.23296914E+04  d E =-.232978E+04
   1 F= -.23297802E+04 E0= -.23296934E+04  d E =-.173649E+00

       N       E                     dE             d eps       ncg     rms          rms(c)
...
DAV:   6    -0.232978904409E+04    0.35866E-01   -0.21019E-01  7984   0.173E+00    0.102E+00
DAV:   7    -0.232978308583E+04    0.59583E-02   -0.52649E-02  7416   0.842E-01    0.663E-01
DAV:   8    -0.232978314017E+04   -0.54348E-04   -0.19120E-02  7128   0.521E-01    0.515E-01
DAV:   9    -0.232978044102E+04    0.26992E-02   -0.10547E-02  7200   0.406E-01    0.169E-01
DAV:  10    -0.232978032271E+04    0.11830E-03   -0.31013E-03  6888   0.188E-01    0.102E-01
DAV:  11    -0.232978022843E+04    0.94281E-04   -0.54257E-04  4232   0.881E-02
   1 F= -.23297802E+04 E0= -.23296934E+04  d E =-.173649E+00

  free  energy   TOTEN  =     -2329.78022843 eV
  energy  without entropy=    -2329.60657905  energy(sigma->0) =    -2329.69340374
```

It started from PET-MAD's structure, slightly shaken. In 12 steps F fell by 0.17 eV, E0 ended at −2329.6934 eV, and the largest force ended at 0.031 eV/Å. The relaxation and the second sampling of k took 85 min of wall time on 16 CPU cores.

Its atoms are Pd 1 to 40 and Fr 41 to 63. These are the relaxed atoms nearest to the defect, and any others that moved far.

| Atom | From the defect (Å) | Offset x, y, z (Å) | Moved (Å) |
|---|---|---|---|
| Fr53 | 3.01 | −1.50 −0.15 2.61 | 1.36 |
| Pd36 | 3.03 | −0.50 −2.89 0.76 | 0.24 |
| Fr50 | 3.27 | 1.67 0.23 −2.80 | 1.15 |
| Pd2 | 3.27 | −1.79 −2.30 −1.48 | 0.24 |
| Pd20 | 3.28 | 0.81 −2.79 −1.52 | 0.08 |
| Pd35 | 3.35 | 2.12 −2.48 0.79 | 0.17 |
| Pd25 | 4.21 | −3.14 −2.70 0.79 | 0.04 |
| Pd31 | 4.22 | 0.76 −2.81 3.05 | 0.06 |
| Pd14 | 4.43 | −0.45 −2.28 −3.78 | 0.11 |
| Pd12 | 4.57 | 3.45 −2.59 −1.53 | 0.07 |
| Fr42 | 4.59 | −2.53 3.80 −0.49 | 0.18 |
| Fr48 | 4.65 | 2.53 3.87 −0.44 | 0.13 |
| Fr44 | 4.81 | −3.07 0.23 −3.70 | 0.13 |
| Pd29 | 4.85 | −1.88 −3.29 3.02 | 0.11 |
| Fr58 | 5.47 | −5.47 −0.07 0.20 | 0.32 |
| Fr46 | 5.49 | 5.48 −0.03 −0.27 | 0.38 |
| Fr54 | 5.97 | −2.27 −5.47 −0.72 | 0.41 |
| Fr51 | 6.98 | −0.19 −5.29 −4.54 | 0.31 |
| Fr56 | 8.29 | −4.22 −0.54 7.12 | 0.57 |
| Fr47 | 8.37 | 4.33 0.66 −7.13 | 0.56 |

E_defect − E_perfect = −2329.6934 − (−2392.8855) = 63.192 eV.

With the second sampling of k the same atoms gave this.

```
   1 F= -.23296290E+04 E0= -.23295432E+04  d E =-.171597E+00
```

There the difference is −2329.5432 − (−2392.6956) = 63.152 eV, which is the one used, as that mesh is denser. The error bar is √(0.040² + 0.002²), which is rounded to 0.04 eV.

Against the pure elements, E_f = 63.152 + (−61.913) = 1.24 ± 0.04 eV. It becomes 1.24 + (0.01) = 1.25 eV when fixed by the rival phases.

### The Fr-on-Pd antisite, on site Pd9

#### Charge 0

VASP printed this energy after each step of the relaxation, in eV, and then these last iterations.

```
   1 F= -.24314705E+04 E0= -.24313834E+04  d E =-.174101E+00
   1 F= -.24316396E+04 E0= -.24315531E+04  d E =-.243164E+04
   2 F= -.24316918E+04 E0= -.24316058E+04  d E =-.243169E+04
   3 F= -.24317186E+04 E0= -.24316332E+04  d E =-.243172E+04
   4 F= -.24317403E+04 E0= -.24316553E+04  d E =-.243174E+04
   5 F= -.24317584E+04 E0= -.24316739E+04  d E =-.243176E+04
   6 F= -.24317704E+04 E0= -.24316860E+04  d E =-.243177E+04
   7 F= -.24317828E+04 E0= -.24316984E+04  d E =-.243178E+04
   8 F= -.24317903E+04 E0= -.24317059E+04  d E =-.243179E+04
   9 F= -.24317947E+04 E0= -.24317102E+04  d E =-.243179E+04
  10 F= -.24317994E+04 E0= -.24317148E+04  d E =-.243180E+04
  11 F= -.24317981E+04 E0= -.24317131E+04  d E =-.243180E+04
  12 F= -.24318040E+04 E0= -.24317191E+04  d E =-.243180E+04
  13 F= -.24317823E+04 E0= -.24316975E+04  d E =-.243178E+04
  14 F= -.24318080E+04 E0= -.24317232E+04  d E =-.243181E+04
  15 F= -.24318094E+04 E0= -.24317246E+04  d E =-.243181E+04
   1 F= -.24318102E+04 E0= -.24317252E+04  d E =-.170018E+00

       N       E                     dE             d eps       ncg     rms          rms(c)
...
DAV:   6    -0.243181540383E+04    0.23797E-01   -0.19223E-01  7864   0.155E+00    0.829E-01
DAV:   7    -0.243181365247E+04    0.17514E-02   -0.61273E-02  7408   0.854E-01    0.657E-01
DAV:   8    -0.243181194793E+04    0.17045E-02   -0.18305E-02  7448   0.503E-01    0.436E-01
DAV:   9    -0.243181042779E+04    0.15201E-02   -0.77724E-03  7216   0.320E-01    0.190E-01
DAV:  10    -0.243181032604E+04    0.10175E-03   -0.26187E-03  6808   0.161E-01    0.107E-01
DAV:  11    -0.243181020877E+04    0.11727E-03   -0.75719E-04  4600   0.968E-02
   1 F= -.24318102E+04 E0= -.24317252E+04  d E =-.170018E+00

  free  energy   TOTEN  =     -2431.81020877 eV
  energy  without entropy=    -2431.64019028  energy(sigma->0) =    -2431.72519952
```

It started from PET-MAD's structure, slightly shaken. In 17 steps F fell by 0.34 eV, E0 ended at −2431.7252 eV, and the largest force ended at 0.016 eV/Å. The relaxation and the second sampling of k took 232 min of wall time on 16 CPU cores.

Its atoms are Pd 1 to 39 and Fr 40 to 64. These are the relaxed atoms nearest to the defect, and any others that moved far.

| Atom | From the defect (Å) | Offset x, y, z (Å) | Moved (Å) |
|---|---|---|---|
| Fr58 (the defect's) | 0.00 | 0.00 0.00 0.00 | 1.93 |
| Pd38 | 3.35 | −1.27 1.80 2.52 | 0.20 |
| Pd6 | 3.38 | 1.44 2.30 −2.02 | 0.12 |
| Pd3 | 3.40 | 1.34 1.86 2.52 | 0.23 |
| Pd31 | 3.44 | −2.52 2.33 0.27 | 0.22 |
| Pd35 | 3.46 | −1.15 2.62 −1.95 | 0.04 |
| Pd1 | 3.52 | 2.65 2.31 0.26 | 0.25 |
| Fr42 | 3.87 | 3.59 −0.82 1.19 | 1.20 |
| Fr61 | 3.89 | −3.67 −0.83 0.98 | 1.09 |
| Fr60 | 3.89 | −0.61 −0.15 −3.84 | 0.62 |
| Fr59 | 4.60 | 0.02 4.52 0.85 | 0.52 |
| Fr44 | 4.65 | 0.06 −1.03 4.53 | 0.21 |
| Fr46 | 4.68 | −0.14 −4.51 1.23 | 0.16 |
| Pd36 | 4.72 | −3.74 2.02 −2.05 | 0.18 |
| Fr41 | 5.21 | 4.25 −0.25 −3.01 | 0.40 |
| Fr50 | 7.24 | 5.35 −0.87 4.79 | 0.42 |
| Fr63 | 7.27 | −5.33 −0.97 4.85 | 0.52 |

E_defect − E_perfect = −2431.7252 − (−2392.8855) = −38.840 eV.

With the second sampling of k the same atoms gave this.

```
   1 F= -.24316391E+04 E0= -.24315534E+04  d E =-.171369E+00
```

There the difference is −2431.5534 − (−2392.6956) = −38.858 eV, which is the one used, as that mesh is denser. The error bar is √(0.018² + 0.001²), which is rounded to 0.02 eV.

Against the pure elements, E_f = −38.858 + (−22.691) − (−61.913) = 0.36 ± 0.02 eV. It becomes 0.36 + (0.01) − (0.01) = 0.36 eV when fixed by the rival phases.

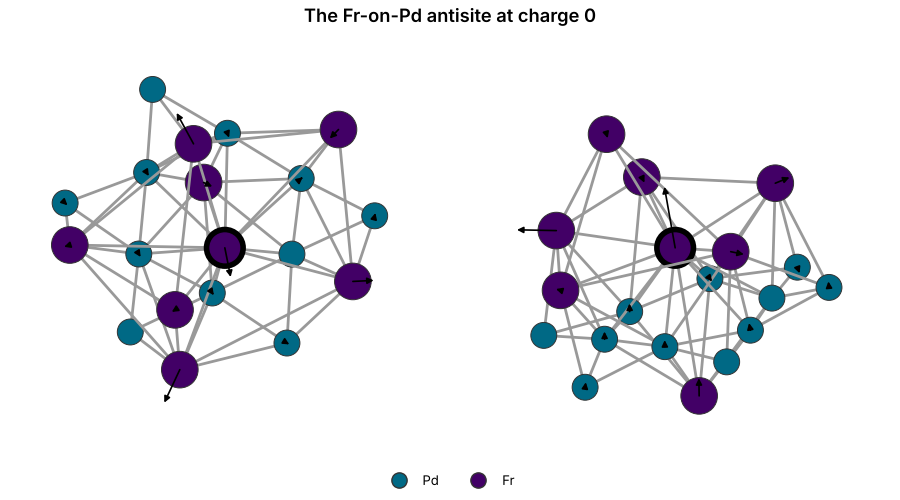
The relaxed atoms within 5.3 Å of the Fr-on-Pd antisite at charge 0, in two views. The defect's own atom has a thick black ring. An arrow starts at an atom's new place and shows the move that brought it there, at true scale, where that is over 0.1 Å.

## All the formation energies

| Defect | fixed by the rival phases (eV) | Error bar (eV) |
|---|---|---|
| Pd vacancy | 0.85 | 0.05 |
| Pd-on-Fr antisite | 1.89 | 0.02 |
| Fr vacancy | 1.25 | 0.04 |
| Fr-on-Pd antisite | 0.36 | 0.02 |

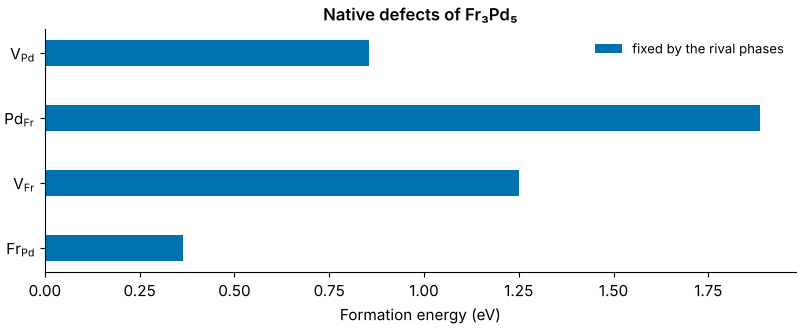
Each defect's formation energy at the chemical potentials that the rival phases calculated here fix. V is a vacancy. A pair of elements is an atom of the first on a site of the second.

## Disorder that keeps the composition

A set of defects that keeps the composition has an energy that depends on no chemical potential. Its members are far apart. In its error bar their changes with k add with their signs.

| Set | Defects | Their E_f against the pure elements (eV) | Sum (eV) | For each defect (eV) |
|---|---|---|---|---|
| Schottky set | 3 × Fr vacancy, 5 × Pd vacancy | 3 × (1.24) + 5 × (0.84), with 8 atoms returned to the crystal at 0.012 each | 8.02 ± 0.38 | 1.00 |
| Pd–Fr exchange | Pd-on-Fr antisite, Fr-on-Pd antisite | (1.89) + (0.36) | 2.25 ± 0.04 | 1.13 |

## Limits

The supercell has 64 atoms, and no larger one was tried. Each kind was calculated on one site, from one start. Clusters and impurities are left out, so the cheapest defect is only that among defects of single atoms. The error bars cover the k-points, and the unfinished relaxation, and leave out the cell's size, the functional and any lower minimum that no start found.
